# Bound pairs of defects: SrMnAg2I8, polymorph F2

The nominal charges in SrMnAg2I8 are Sr +2, Mn +4, Ag +1 and I -1.

Defects of opposite charge attract, and two antisites that undo each other can sit side by side. So the cheapest neutral exchanges or pairs of vacancies were put in one cell and relaxed, the first on its chosen site and the second on the nearest site of its kind. A vacancy near its own interstitial wasn't tried. Such a pair may heal, but where it doesn't it can be much cheaper than the two apart. Such a cell is neutral, but its dipole still meets its images. That is taken away as for two point charges, of the size that the two have when apart, in the static permittivity, and half of it joins the error bar, taken at their nominal charges if those are larger.

The supercell of 96 atoms, the settings of VASP's r²SCAN+rVV10+U, the formation energy and the crystal's chemical potentials are those of the native point defects. There the perfect cell's energy was −2197.6500 eV, and the band edges gave E_v = 2.752 eV and a gap of 1.09 eV.

## The Ag-on-Sr antisite with the Sr-on-Ag antisite

The two sites are 4.46 Å apart in the perfect crystal. VASP printed this energy after each step of the relaxation, in eV, and then these last iterations.

```
   1 F= -.21956123E+04 E0= -.21956123E+04  d E =-.816469E-18  mag=     0.0000
   1 F= -.21964780E+04 E0= -.21964780E+04  d E =-.219648E+04  mag=     0.0002
   2 F= -.21966643E+04 E0= -.21966643E+04  d E =-.219666E+04  mag=     0.0002
   3 F= -.21967230E+04 E0= -.21967230E+04  d E =-.219672E+04  mag=     0.0001
   4 F= -.21967583E+04 E0= -.21967583E+04  d E =-.219676E+04  mag=     0.0000
   5 F= -.21967907E+04 E0= -.21967907E+04  d E =-.219679E+04  mag=    -0.0002
   6 F= -.21968118E+04 E0= -.21968118E+04  d E =-.219681E+04  mag=     0.0000
   7 F= -.21968316E+04 E0= -.21968316E+04  d E =-.219683E+04  mag=     0.0001
   8 F= -.21968489E+04 E0= -.21968489E+04  d E =-.219685E+04  mag=    -0.0000
   9 F= -.21968696E+04 E0= -.21968696E+04  d E =-.219687E+04  mag=    -0.0000
  10 F= -.21968863E+04 E0= -.21968863E+04  d E =-.219689E+04  mag=     0.0000
  11 F= -.21968971E+04 E0= -.21968971E+04  d E =-.219690E+04  mag=     0.0000
  12 F= -.21969167E+04 E0= -.21969167E+04  d E =-.219692E+04  mag=     0.0000
  13 F= -.21969213E+04 E0= -.21969213E+04  d E =-.219692E+04  mag=     0.0000
  14 F= -.21969403E+04 E0= -.21969403E+04  d E =-.219694E+04  mag=     0.0000
  15 F= -.21969419E+04 E0= -.21969419E+04  d E =-.219694E+04  mag=    -0.0000
  16 F= -.21969487E+04 E0= -.21969487E+04  d E =-.219695E+04  mag=     0.0000
  17 F= -.21969380E+04 E0= -.21969380E+04  d E =-.219694E+04  mag=    -0.0000
  18 F= -.21969535E+04 E0= -.21969535E+04  d E =-.219695E+04  mag=     0.0000
  19 F= -.21969558E+04 E0= -.21969558E+04  d E =-.219696E+04  mag=    -0.0000
  20 F= -.21969380E+04 E0= -.21969380E+04  d E =-.219694E+04  mag=    -0.0001
  21 F= -.21969551E+04 E0= -.21969551E+04  d E =-.219696E+04  mag=     0.0001
  22 F= -.21969476E+04 E0= -.21969476E+04  d E =-.219695E+04  mag=     0.0001
  23 F= -.21969563E+04 E0= -.21969563E+04  d E =-.219696E+04  mag=     0.0001
  24 F= -.21969391E+04 E0= -.21969391E+04  d E =-.219694E+04  mag=     0.0000
  25 F= -.21969558E+04 E0= -.21969558E+04  d E =-.219696E+04  mag=    -0.0000
   1 F= -.21969559E+04 E0= -.21969559E+04  d E =-.199267E-28  mag=     0.0000

       N       E                     dE             d eps       ncg     rms          rms(c)
DAV:   1    -0.219695585958E+04   -0.21970E+04   -0.10168E-03  1395   0.127E-01    0.680E-02
DAV:   2    -0.219695590911E+04   -0.49534E-04   -0.70310E-04  1275   0.434E-02    0.503E-02
DAV:   3    -0.219695589254E+04    0.16577E-04   -0.43190E-05   930   0.129E-02    0.468E-02
DAV:   4    -0.219695587698E+04    0.15550E-04   -0.14394E-05   930   0.925E-03
   1 F= -.21969559E+04 E0= -.21969559E+04  d E =-.199267E-28  mag=     0.0000

  free  energy   TOTEN  =     -2196.95587698 eV
  energy  without entropy=    -2196.95587698  energy(sigma->0) =    -2196.95587698
```

With the other k-point the same atoms gave this.

```
   1 F= -.21979658E+04 E0= -.21979658E+04  d E =-.217065E-20  mag=    -0.0000
```

Among the native defects, the two relaxed states gave these values.

| State | E_defect − E_perfect (eV) | Far atoms' constant (V) | E_corr (eV) | E_f against the pure elements, at E_F = 0 (eV) |
|---|---|---|---|---|
| Ag-on-Sr antisite at −1 | 2.517 | 0.001 | 0.091 | 6.07 |
| Sr-on-Ag antisite at +1 | −1.735 | −0.001 | 0.090 | −5.11 |

The pair's cell lies −2196.9559 − (−2197.6500) = 0.694 eV from the perfect one, and its largest force ended at 0.064 eV/Å. The relaxation and the second sampling of k took 62 min of wall time on 60 CPU cores. Far apart the two are cheapest at charges −1 and +1, where they cost (2.517) + (0.091) + (−1.735) + (0.090) = 0.963 eV, counting each one's difference and its correction. Two such point charges attract by 0.200 eV among their images and by 0.213 eV alone, so −0.013 eV is added to the pair's cell. Their binding energy is 0.963 − (0.681) = 0.28 ± 0.11 eV, where a positive value means that they attract. The error bar covers the k-points, the corrections and the three relaxations, and leaves out strain between images and the functional. An exchange adds and removes nothing, so the pair costs 0.68 eV under any conditions.

At the undoped crystal's Fermi level at 600 K a lone defect can take another charge. In their lowest charges there, the two cost 0.83 eV when fixed by the rival phases, so against those the neutral pair is bound by 0.15 eV. A charged pair wasn't tried, and could bind more.

## The Ag vacancy with the I vacancy

The two sites are 2.92 Å apart in the perfect crystal. VASP printed this energy after each step of the relaxation, in eV, and then these last iterations.

```
   1 F= -.21502969E+04 E0= -.21502918E+04  d E =-.102651E-01  mag=     0.5610
   1 F= -.21505405E+04 E0= -.21505405E+04  d E =-.215054E+04  mag=    -0.0016
   2 F= -.21504990E+04 E0= -.21504990E+04  d E =-.215050E+04  mag=     0.0018
   3 F= -.21506599E+04 E0= -.21506599E+04  d E =-.215066E+04  mag=     0.0002
   4 F= -.21506921E+04 E0= -.21506921E+04  d E =-.215069E+04  mag=    -0.0005
   5 F= -.21507370E+04 E0= -.21507370E+04  d E =-.215074E+04  mag=    -0.0004
   6 F= -.21507482E+04 E0= -.21507482E+04  d E =-.215075E+04  mag=     0.0006
   7 F= -.21507269E+04 E0= -.21507269E+04  d E =-.215073E+04  mag=    -0.0006
   8 F= -.21507606E+04 E0= -.21507606E+04  d E =-.215076E+04  mag=     0.0002
   9 F= -.21507635E+04 E0= -.21507635E+04  d E =-.215076E+04  mag=     0.0005
  10 F= -.21507171E+04 E0= -.21507171E+04  d E =-.215072E+04  mag=     0.0004
  11 F= -.21507590E+04 E0= -.21507590E+04  d E =-.215076E+04  mag=    -0.0008
  12 F= -.21507675E+04 E0= -.21507675E+04  d E =-.215077E+04  mag=    -0.0004
  13 F= -.21507660E+04 E0= -.21507660E+04  d E =-.215077E+04  mag=    -0.0009
  14 F= -.21507705E+04 E0= -.21507705E+04  d E =-.215077E+04  mag=    -0.0008
  15 F= -.21507678E+04 E0= -.21507678E+04  d E =-.215077E+04  mag=     0.0004
  16 F= -.21507738E+04 E0= -.21507738E+04  d E =-.215077E+04  mag=     0.0004
  17 F= -.21507525E+04 E0= -.21507525E+04  d E =-.215075E+04  mag=    -0.0001
  18 F= -.21507785E+04 E0= -.21507785E+04  d E =-.215078E+04  mag=     0.0003
  19 F= -.21507794E+04 E0= -.21507794E+04  d E =-.215078E+04  mag=     0.0000
  20 F= -.21507828E+04 E0= -.21507828E+04  d E =-.215078E+04  mag=    -0.0002
  21 F= -.21507422E+04 E0= -.21507422E+04  d E =-.215074E+04  mag=     0.0004
  22 F= -.21507874E+04 E0= -.21507874E+04  d E =-.215079E+04  mag=     0.0000
  23 F= -.21507889E+04 E0= -.21507889E+04  d E =-.215079E+04  mag=    -0.0002
  24 F= -.21507864E+04 E0= -.21507864E+04  d E =-.215079E+04  mag=     0.0001
  25 F= -.21507920E+04 E0= -.21507920E+04  d E =-.215079E+04  mag=     0.0002
  26 F= -.21507818E+04 E0= -.21507818E+04  d E =-.215078E+04  mag=     0.0000
  27 F= -.21508009E+04 E0= -.21508009E+04  d E =-.215080E+04  mag=    -0.0000
  28 F= -.21507889E+04 E0= -.21507889E+04  d E =-.215079E+04  mag=     0.0001
  29 F= -.21508092E+04 E0= -.21508092E+04  d E =-.215081E+04  mag=     0.0002
  30 F= -.21508113E+04 E0= -.21508113E+04  d E =-.215081E+04  mag=    -0.0001
  31 F= -.21508160E+04 E0= -.21508160E+04  d E =-.215082E+04  mag=     0.0001
  32 F= -.21508122E+04 E0= -.21508122E+04  d E =-.215081E+04  mag=     0.0003
  33 F= -.21508194E+04 E0= -.21508194E+04  d E =-.215082E+04  mag=     0.0001
  34 F= -.21508193E+04 E0= -.21508193E+04  d E =-.215082E+04  mag=     0.0000
  35 F= -.21508260E+04 E0= -.21508260E+04  d E =-.215083E+04  mag=    -0.0001
  36 F= -.21508216E+04 E0= -.21508216E+04  d E =-.215082E+04  mag=     0.0000
  37 F= -.21508279E+04 E0= -.21508279E+04  d E =-.215083E+04  mag=     0.0001
  38 F= -.21508271E+04 E0= -.21508271E+04  d E =-.215083E+04  mag=     0.0001
  39 F= -.21508309E+04 E0= -.21508309E+04  d E =-.215083E+04  mag=    -0.0000
  40 F= -.21508269E+04 E0= -.21508269E+04  d E =-.215083E+04  mag=     0.0000
  41 F= -.21508310E+04 E0= -.21508310E+04  d E =-.215083E+04  mag=    -0.0000
  42 F= -.21508283E+04 E0= -.21508283E+04  d E =-.215083E+04  mag=     0.0000
   1 F= -.21508284E+04 E0= -.21508284E+04  d E =-.165398E-19  mag=    -0.0000

       N       E                     dE             d eps       ncg     rms          rms(c)
DAV:   1    -0.215082843466E+04   -0.21508E+04   -0.34087E-04  1125   0.863E-02    0.411E-02
DAV:   2    -0.215082845172E+04   -0.17062E-04   -0.31087E-04   975   0.303E-02    0.298E-02
DAV:   3    -0.215082844974E+04    0.19829E-05   -0.40662E-05   930   0.112E-02    0.287E-02
DAV:   4    -0.215082844605E+04    0.36853E-05   -0.84797E-06   930   0.615E-03
   1 F= -.21508284E+04 E0= -.21508284E+04  d E =-.165398E-19  mag=    -0.0000

  free  energy   TOTEN  =     -2150.82844605 eV
  energy  without entropy=    -2150.82844605  energy(sigma->0) =    -2150.82844605
```

With the other k-point the same atoms gave this.

```
   1 F= -.21518026E+04 E0= -.21518026E+04  d E =-.115588E-32  mag=     0.0000
```

Among the native defects, the two relaxed states gave these values.

| State | E_defect − E_perfect (eV) | Far atoms' constant (V) | E_corr (eV) | E_f against the pure elements, at E_F = 0 (eV) |
|---|---|---|---|---|
| Ag vacancy at −1 | 24.476 | 0.054 | 0.143 | 0.82 |
| I vacancy at +1 | 22.588 | 0.144 | −0.055 | 0.94 |

The pair's cell lies −2150.8284 − (−2197.6500) = 46.822 eV from the perfect one, and its largest force ended at 0.065 eV/Å. The relaxation and the second sampling of k took 52 min of wall time on 60 CPU cores. Far apart the two are cheapest at charges −1 and +1, where they cost (24.476) + (0.143) + (22.588) + (−0.055) = 47.153 eV, counting each one's difference and its correction. Two such point charges attract by 0.393 eV among their images and by 0.381 eV alone, so +0.011 eV is added to the pair's cell. Their binding energy is 47.153 − (46.833) = 0.32 ± 0.15 eV, where a positive value means that they attract. The error bar covers the k-points, the corrections and the three relaxations, and leaves out strain between images and the functional. With the removed atoms returned to their reservoirs, the pair costs 0.99 eV when fixed by the rival phases.

At the undoped crystal's Fermi level at 600 K a lone defect can take another charge. In their lowest charges there, the two cost 0.55 eV when fixed by the rival phases, so against those the neutral pair is bound by −0.44 eV. A charged pair wasn't tried, and could bind more.

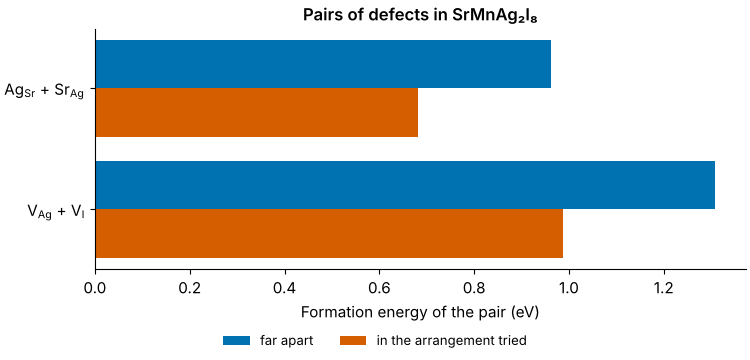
Each neutral pair's formation energy with its two defects far apart, and with the second on the nearest site of its kind to the first one's chosen site, which needn't be the closest pair in the crystal. The difference is their binding energy. A subscript is the site.

One arrangement of each pair was tried: the first defect on its chosen site, and the second on the nearest to that, which needn't be its own best. Another may bind more strongly.
